# Thermal conductivity of the lattice: K7Na7Tl7Ag7Hg8O18, polymorph F1

The DFT runs are in VASP (r²SCAN+rVV10).

The nominal charges in K7Na7Tl7Ag7Hg8O18 are K +1, Na +1, Tl +1, Ag +1, Hg +1 and O -2.

The phonons here are calculated in the learned interatomic potential that was used for the structure search.

Phonons carry heat in two ways. Each mode travels as a particle until it is scattered, which gives κ = Σ c·v·v·τ/V from its heat capacity c, group velocity v and lifetime τ. Where branches lie closer together than their widths, heat also passes between them like a wave. That second part, the coherence, comes from the terms of the Green–Kubo formula that join two different branches at one wave vector, each weighted by a Lorentzian of their difference in frequency with the sum of their widths. It is negligible in simple crystals, but its share grows with temperature, and it can dominate in large or soft cells. Both need the modes' widths, and so the cubic part of the energy.

Polymorph F1's values are those of ordering F1-1 (P1, 54 atoms) alone. It stands for 100% of the weight at 300 K, which is its own and that of any other orderings that weren't calculated and are assigned to it. It is periodic, so disorder among the sites isn't included.

## Polymorph F1

The structure (54 atoms in the primitive cell) is at rest in the potential, and its harmonic constants come from a supercell of 2268 atoms.

### How anharmonic it is

Six supercells were drawn at each temperature from the harmonic phonons' own distribution of displacements, with zero-point motion and without modes under 0.3 THz. The measure is the rms of the force that the harmonic constants miss, over the rms of the whole force. The test's supercell is smaller than the phonons', and has harmonic constants of its own. Perturbation theory is taken here to be rough where that passes 0.4.

| T (K) | All atoms | O | Na | K | Ag | Hg | Tl |
| --- | --- | --- | --- | --- | --- | --- | --- |
| 100 | 0.204 | 0.191 | 0.236 | 0.228 | 0.249 | 0.184 | 0.229 |
| 300 | 0.369 | 0.355 | 0.341 | 0.436 | 0.459 | 0.328 | 0.374 |
| 600 | 0.506 | 0.488 | 0.550 | 0.577 | 0.561 | 0.528 | 0.426 |

### Third-order force constants

Each atom of the primitive cell was moved by ±0.03 Å along each axis, together with each atom within 5.73 Å of it, in a supercell of 108 atoms. That took 79,632 supercells. From the force F on a third atom, Φ = −[F(+,+) − F(+,−) − F(−,+) + F(−,−)]/(4h²), where h is the step. The constants were kept for the 47,394 ordered sets of three atoms, the first in the primitive cell, that all lie within that range of one another. They should not depend on the order of the three, and averaging over the orders changed them by 0.82%. They should also sum to zero over any one atom, since moving the whole crystal costs nothing. The cut-off breaks that rule slightly, and restoring it changed them by 0.87%.

### Widths

A mode decays into two others, or merges with one, at a rate given by the golden rule, and its width is that rate over 2π. The sum runs over a mesh of 80 wave vectors, of which 42 are distinct, with tetrahedra for the conservation of energy. Natural isotopes add a width that doesn't depend on temperature. Widths here are full widths in THz, and a lifetime is τ = 1/(2π × width). These are the optical modes at Γ. The rule fails for a mode that is wider than its frequency, and overstates the isotopes' width in a flat branch. No separate long-range electric term is added to the phonons, so the splitting of longitudinal from transverse optical modes is missing at Γ and rough near it.

| Mode | THz | Width at 100 K | 300 K | 600 K | From isotopes | Lifetime at 300 K (ps) |
| --- | --- | --- | --- | --- | --- | --- |
| 4 | 0.56 | 0.0473 | 0.1519 | 0.3071 | 0.0000 | 1.05 |
| 5 | 0.71 | 0.0257 | 0.0812 | 0.1635 | 0.0001 | 1.96 |
| 6 | 0.82 | 0.0243 | 0.0791 | 0.1598 | 0.0000 | 2.01 |
| 7 | 0.89 | 0.0359 | 0.1145 | 0.2307 | 0.0001 | 1.39 |
| 8 | 0.92 | 0.0242 | 0.0768 | 0.1546 | 0.0001 | 2.07 |
| 9 | 0.97 | 0.0247 | 0.0802 | 0.1622 | 0.0000 | 1.98 |
| 10 | 1.04 | 0.0233 | 0.0754 | 0.1524 | 0.0000 | 2.11 |
| 11 | 1.13 | 0.0213 | 0.0690 | 0.1393 | 0.0000 | 2.31 |
| 12 | 1.14 | 0.0296 | 0.0963 | 0.1945 | 0.0000 | 1.65 |
| 13 | 1.19 | 0.0267 | 0.0866 | 0.1752 | 0.0001 | 1.84 |
| 14 | 1.25 | 0.0455 | 0.1432 | 0.2883 | 0.0000 | 1.11 |
| 15 | 1.26 | 0.0402 | 0.1295 | 0.2617 | 0.0003 | 1.23 |
| 16 | 1.30 | 0.0424 | 0.1335 | 0.2688 | 0.0002 | 1.19 |
| 17 | 1.34 | 0.0242 | 0.0790 | 0.1597 | 0.0002 | 2.01 |
| 18 | 1.36 | 0.0387 | 0.1233 | 0.2486 | 0.0000 | 1.29 |
| 19 | 1.41 | 0.0369 | 0.1199 | 0.2424 | 0.0001 | 1.33 |
| 20 | 1.45 | 0.0284 | 0.0916 | 0.1849 | 0.0002 | 1.73 |
| 21 | 1.48 | 0.0341 | 0.1104 | 0.2232 | 0.0001 | 1.44 |
| 22 | 1.54 | 0.0379 | 0.1194 | 0.2402 | 0.0000 | 1.33 |
| 23 | 1.55 | 0.0344 | 0.1111 | 0.2242 | 0.0000 | 1.43 |
| 24 | 1.61 | 0.0327 | 0.1056 | 0.2134 | 0.0002 | 1.50 |
| 25 | 1.66 | 0.0329 | 0.1069 | 0.2161 | 0.0001 | 1.49 |
| 26 | 1.68 | 0.0380 | 0.1227 | 0.2478 | 0.0002 | 1.29 |
| 27 | 1.69 | 0.0334 | 0.1080 | 0.2182 | 0.0001 | 1.47 |
| 28 | 1.74 | 0.0392 | 0.1303 | 0.2640 | 0.0003 | 1.22 |
| 29 | 1.78 | 0.0585 | 0.1857 | 0.3744 | 0.0002 | 0.856 |
| 30 | 1.83 | 0.0249 | 0.0842 | 0.1713 | 0.0002 | 1.89 |
| 31 | 1.88 | 0.0501 | 0.1583 | 0.3191 | 0.0000 | 1.00 |
| 32 | 1.89 | 0.0428 | 0.1361 | 0.2747 | 0.0000 | 1.17 |
| 33 | 1.91 | 0.0322 | 0.1072 | 0.2178 | 0.0002 | 1.48 |
| 34 | 1.93 | 0.0638 | 0.2008 | 0.4045 | 0.0005 | 0.791 |
| 35 | 1.98 | 0.0416 | 0.1369 | 0.2777 | 0.0001 | 1.16 |
| 36 | 1.99 | 0.0508 | 0.1637 | 0.3311 | 0.0004 | 0.969 |
| 37 | 1.99 | 0.0345 | 0.1136 | 0.2306 | 0.0002 | 1.40 |
| 38 | 2.05 | 0.0534 | 0.1702 | 0.3432 | 0.0003 | 0.934 |
| 39 | 2.08 | 0.0341 | 0.1123 | 0.2277 | 0.0002 | 1.41 |
| 40 | 2.15 | 0.0394 | 0.1300 | 0.2638 | 0.0001 | 1.22 |
| 41 | 2.17 | 0.0590 | 0.1898 | 0.3838 | 0.0003 | 0.837 |
| 42 | 2.21 | 0.0574 | 0.1860 | 0.3763 | 0.0001 | 0.855 |
| 43 | 2.23 | 0.0732 | 0.2287 | 0.4602 | 0.0006 | 0.694 |
| 44 | 2.26 | 0.0333 | 0.1061 | 0.2143 | 0.0005 | 1.49 |
| 45 | 2.28 | 0.0471 | 0.1556 | 0.3157 | 0.0002 | 1.02 |
| 46 | 2.33 | 0.0692 | 0.2190 | 0.4410 | 0.0001 | 0.726 |
| 47 | 2.38 | 0.0590 | 0.1856 | 0.3738 | 0.0005 | 0.855 |
| 48 | 2.40 | 0.0438 | 0.1437 | 0.2915 | 0.0002 | 1.11 |
| 49 | 2.49 | 0.0531 | 0.1678 | 0.3381 | 0.0002 | 0.948 |
| 50 | 2.55 | 0.0768 | 0.2349 | 0.4715 | 0.0002 | 0.677 |
| 51 | 2.62 | 0.0894 | 0.2766 | 0.5561 | 0.0007 | 0.574 |
| 52 | 2.63 | 0.0576 | 0.1908 | 0.3887 | 0.0004 | 0.832 |
| 53 | 2.68 | 0.0752 | 0.2354 | 0.4748 | 0.0007 | 0.674 |
| 54 | 2.80 | 0.0611 | 0.1927 | 0.3884 | 0.0002 | 0.825 |
| 55 | 2.81 | 0.0654 | 0.2125 | 0.4299 | 0.0002 | 0.748 |
| 56 | 2.88 | 0.0555 | 0.1802 | 0.3646 | 0.0012 | 0.877 |
| 57 | 2.91 | 0.0712 | 0.2363 | 0.4798 | 0.0006 | 0.672 |
| 58 | 3.00 | 0.0656 | 0.2079 | 0.4197 | 0.0007 | 0.763 |
| 59 | 3.03 | 0.0685 | 0.2212 | 0.4466 | 0.0006 | 0.717 |
| 60 | 3.07 | 0.0695 | 0.2248 | 0.4553 | 0.0009 | 0.705 |
| 61 | 3.12 | 0.0950 | 0.2959 | 0.5953 | 0.0005 | 0.537 |
| 62 | 3.15 | 0.0680 | 0.2201 | 0.4453 | 0.0006 | 0.721 |
| 63 | 3.24 | 0.0862 | 0.2673 | 0.5374 | 0.0006 | 0.594 |
| 64 | 3.30 | 0.0726 | 0.2304 | 0.4646 | 0.0009 | 0.688 |
| 65 | 3.35 | 0.1005 | 0.3235 | 0.6533 | 0.0003 | 0.491 |
| 66 | 3.43 | 0.0873 | 0.2706 | 0.5442 | 0.0039 | 0.580 |
| 67 | 3.48 | 0.1108 | 0.3438 | 0.6911 | 0.0016 | 0.461 |
| 68 | 3.50 | 0.1036 | 0.3235 | 0.6510 | 0.0005 | 0.491 |
| 69 | 3.57 | 0.0807 | 0.2536 | 0.5109 | 0.0013 | 0.625 |
| 70 | 3.67 | 0.1036 | 0.3290 | 0.6635 | 0.0009 | 0.483 |
| 71 | 3.72 | 0.1220 | 0.3901 | 0.7875 | 0.0010 | 0.407 |
| 72 | 3.74 | 0.1117 | 0.3566 | 0.7196 | 0.0000 | 0.446 |
| 73 | 3.86 | 0.0818 | 0.2477 | 0.4969 | 0.0040 | 0.632 |
| 74 | 3.92 | 0.1030 | 0.3259 | 0.6569 | 0.0009 | 0.487 |
| 75 | 3.99 | 0.1220 | 0.3779 | 0.7601 | 0.0005 | 0.421 |
| 76 | 4.05 | 0.0897 | 0.2791 | 0.5619 | 0.0004 | 0.569 |
| 77 | 4.07 | 0.0919 | 0.2963 | 0.5989 | 0.0002 | 0.537 |
| 78 | 4.16 | 0.0789 | 0.2552 | 0.5164 | 0.0006 | 0.622 |
| 79 | 4.19 | 0.0826 | 0.2490 | 0.4996 | 0.0015 | 0.635 |
| 80 | 4.23 | 0.0829 | 0.2521 | 0.5061 | 0.0032 | 0.623 |
| 81 | 4.27 | 0.0790 | 0.2444 | 0.4918 | 0.0016 | 0.647 |
| 82 | 4.31 | 0.0815 | 0.2534 | 0.5101 | 0.0013 | 0.625 |
| 83 | 4.42 | 0.0743 | 0.2338 | 0.4715 | 0.0022 | 0.674 |
| 84 | 4.51 | 0.0858 | 0.2719 | 0.5490 | 0.0067 | 0.571 |
| 85 | 4.55 | 0.1134 | 0.3530 | 0.7111 | 0.0009 | 0.450 |
| 86 | 4.60 | 0.0776 | 0.2419 | 0.4871 | 0.0004 | 0.657 |
| 87 | 4.66 | 0.0931 | 0.2919 | 0.5883 | 0.0022 | 0.541 |
| 88 | 4.71 | 0.1586 | 0.5026 | 1.0138 | 0.0008 | 0.316 |
| 89 | 4.73 | 0.0978 | 0.3045 | 0.6137 | 0.0019 | 0.520 |
| 90 | 4.84 | 0.0665 | 0.2072 | 0.4180 | 0.0322 | 0.665 |
| 91 | 4.91 | 0.1067 | 0.3280 | 0.6596 | 0.0043 | 0.479 |
| 92 | 5.00 | 0.1000 | 0.3179 | 0.6414 | 0.0000 | 0.501 |
| 93 | 5.09 | 0.0855 | 0.2689 | 0.5432 | 0.0015 | 0.589 |
| 94 | 5.12 | 0.0966 | 0.3033 | 0.6113 | 0.0023 | 0.521 |
| 95 | 5.26 | 0.0956 | 0.2997 | 0.6049 | 0.0000 | 0.531 |
| 96 | 5.34 | 0.0903 | 0.2897 | 0.5870 | 0.0006 | 0.548 |
| 97 | 5.42 | 0.0947 | 0.3030 | 0.6129 | 0.0049 | 0.517 |
| 98 | 5.56 | 0.0974 | 0.2890 | 0.5792 | 0.0123 | 0.528 |
| 99 | 5.63 | 0.1128 | 0.3449 | 0.6940 | 0.0059 | 0.454 |
| 100 | 5.71 | 0.1022 | 0.3136 | 0.6312 | 0.0005 | 0.507 |
| 101 | 5.74 | 0.1278 | 0.3991 | 0.8047 | 0.0010 | 0.398 |
| 102 | 5.86 | 0.1190 | 0.3723 | 0.7525 | 0.0013 | 0.426 |
| 103 | 5.94 | 0.1350 | 0.4203 | 0.8473 | 0.0000 | 0.379 |
| 104 | 6.09 | 0.1413 | 0.4400 | 0.8877 | 0.0002 | 0.362 |
| 105 | 6.18 | 0.1301 | 0.3853 | 0.7721 | 0.0011 | 0.412 |
| 106 | 6.35 | 0.1317 | 0.3973 | 0.7985 | 0.0014 | 0.399 |
| 107 | 6.41 | 0.1358 | 0.4133 | 0.8309 | 0.0003 | 0.385 |
| 108 | 6.55 | 0.2339 | 0.7278 | 1.4668 | 0.0016 | 0.218 |
| 109 | 6.60 | 0.1482 | 0.4617 | 0.9310 | 0.0007 | 0.344 |
| 110 | 6.68 | 0.1351 | 0.4237 | 0.8553 | 0.0005 | 0.375 |
| 111 | 6.72 | 0.1164 | 0.3468 | 0.6962 | 0.0014 | 0.457 |
| 112 | 6.92 | 0.1602 | 0.4797 | 0.9636 | 0.0010 | 0.331 |
| 113 | 6.94 | 0.1372 | 0.4099 | 0.8239 | 0.0007 | 0.388 |
| 114 | 7.04 | 0.1905 | 0.5573 | 1.1160 | 0.0036 | 0.284 |
| 115 | 7.16 | 0.1456 | 0.5565 | 1.1685 | 0.0003 | 0.286 |
| 116 | 7.37 | 0.1850 | 0.5895 | 1.1965 | 0.0020 | 0.269 |
| 117 | 7.54 | 0.1567 | 0.4859 | 0.9809 | 0.0025 | 0.326 |
| 118 | 7.57 | 0.1736 | 0.5244 | 1.0554 | 0.0000 | 0.303 |
| 119 | 7.73 | 0.1026 | 0.3237 | 0.6602 | 0.0027 | 0.488 |
| 120 | 7.81 | 0.1668 | 0.4913 | 0.9869 | 0.0000 | 0.324 |
| 121 | 7.91 | 0.1750 | 0.5195 | 1.0418 | 0.0205 | 0.295 |
| 122 | 8.13 | 0.2061 | 0.6178 | 1.2430 | 0.0000 | 0.258 |
| 123 | 8.38 | 0.2036 | 0.5696 | 1.1352 | 0.0071 | 0.276 |
| 124 | 8.42 | 0.2496 | 0.6977 | 1.3913 | 0.0002 | 0.228 |
| 125 | 8.57 | 0.2655 | 0.8100 | 1.6351 | 0.0038 | 0.196 |
| 126 | 8.72 | 0.2453 | 0.6916 | 1.3805 | 0.0035 | 0.229 |
| 127 | 8.87 | 0.2243 | 0.5963 | 1.1809 | 0.0023 | 0.266 |
| 128 | 8.94 | 0.2520 | 0.7521 | 1.5124 | 0.0046 | 0.210 |
| 129 | 9.03 | 0.1731 | 0.4999 | 1.0003 | 0.0036 | 0.316 |
| 130 | 9.06 | 0.2313 | 0.6439 | 1.2807 | 0.0012 | 0.247 |
| 131 | 9.22 | 0.1991 | 0.5794 | 1.1683 | 0.0012 | 0.274 |
| 132 | 9.34 | 0.2288 | 0.6917 | 1.3929 | 0.0007 | 0.230 |
| 133 | 9.45 | 0.3506 | 0.9991 | 1.9937 | 0.0033 | 0.159 |
| 134 | 9.49 | 0.2465 | 0.7066 | 1.4103 | 0.0033 | 0.224 |
| 135 | 9.63 | 0.3188 | 0.8841 | 1.7596 | 0.0012 | 0.180 |
| 136 | 9.84 | 0.3339 | 0.9244 | 1.8366 | 0.0030 | 0.172 |
| 137 | 9.99 | 0.2898 | 0.8018 | 1.5919 | 0.0008 | 0.198 |
| 138 | 10.13 | 0.2175 | 0.6151 | 1.2268 | 0.0037 | 0.257 |
| 139 | 10.45 | 0.1115 | 0.2981 | 0.5912 | 0.0052 | 0.525 |
| 140 | 10.56 | 0.1867 | 0.5036 | 0.9991 | 0.0000 | 0.316 |
| 141 | 10.68 | 0.2435 | 0.6469 | 1.2781 | 0.0001 | 0.246 |
| 142 | 11.04 | 0.2249 | 0.5862 | 1.1547 | 0.0136 | 0.265 |
| 143 | 11.20 | 0.2795 | 0.8299 | 1.6680 | 0.0000 | 0.192 |
| 144 | 11.57 | 0.4556 | 1.3088 | 2.6232 | 0.0047 | 0.121 |
| 145 | 11.85 | 0.2564 | 0.8035 | 1.6281 | 0.0042 | 0.197 |
| 146 | 12.11 | 0.2595 | 0.7772 | 1.5634 | 0.0000 | 0.205 |
| 147 | 12.59 | 0.2919 | 0.8550 | 1.7138 | 0.0000 | 0.186 |
| 148 | 12.73 | 0.2321 | 0.6498 | 1.2949 | 0.0000 | 0.245 |
| 149 | 13.15 | 0.2801 | 0.7447 | 1.4698 | 0.0000 | 0.214 |
| 150 | 13.46 | 0.4295 | 1.1010 | 2.1591 | 0.0063 | 0.144 |
| 151 | 13.77 | 0.2887 | 0.6872 | 1.3327 | 0.0000 | 0.232 |
| 152 | 13.85 | 0.2743 | 0.6452 | 1.2491 | 0.0144 | 0.241 |
| 153 | 14.35 | 0.4664 | 1.0405 | 1.9987 | 0.0257 | 0.149 |
| 154 | 14.49 | 0.4400 | 1.0040 | 1.9325 | 0.0000 | 0.159 |
| 155 | 14.81 | 0.2797 | 0.6353 | 1.2221 | 0.0000 | 0.251 |
| 156 | 15.57 | 0.1524 | 0.3507 | 0.6783 | 0.0728 | 0.376 |
| 157 | 15.68 | 0.1899 | 0.4052 | 0.7741 | 0.0110 | 0.382 |
| 158 | 16.96 | 0.1444 | 0.3104 | 0.5934 | 0.0000 | 0.513 |
| 159 | 17.04 | 0.1647 | 0.3537 | 0.6725 | 0.0378 | 0.407 |
| 160 | 18.00 | 0.1404 | 0.3004 | 0.5703 | 0.0697 | 0.430 |
| 161 | 18.32 | 0.2314 | 0.3814 | 0.6886 | 0.1414 | 0.304 |
| 162 | 19.06 | 0.0471 | 0.0931 | 0.1741 | 0.0003 | 1.70 |

Over the whole mesh at 300 K, with the branches numbered by frequency and the means weighted by heat capacity:

| Branch | Mean THz | Heat capacity (kJ/(m³ K)) | Mean speed (km/s) | Mean width (THz) | Particle conductivity (mW/(m K)) |
| --- | --- | --- | --- | --- | --- |
| 1 | 0.40 | 13.3 | 0.533 | 0.0829 | 8.0 |
| 2 | 0.54 | 13.3 | 0.655 | 0.0559 | 16.4 |
| 3 | 0.63 | 13.3 | 0.417 | 0.0755 | 3.0 |
| 4 | 0.71 | 13.5 | 0.315 | 0.0772 | 1.3 |
| 5 | 0.78 | 13.5 | 0.299 | 0.0808 | 1.1 |
| 6 | 0.84 | 13.5 | 0.281 | 0.0840 | 0.8 |
| 7 | 0.90 | 13.4 | 0.285 | 0.0792 | 0.9 |
| 8 | 0.96 | 13.4 | 0.239 | 0.0834 | 0.7 |
| 9 | 1.01 | 13.4 | 0.223 | 0.0847 | 0.5 |
| 10 | 1.06 | 13.4 | 0.232 | 0.0903 | 0.6 |
| 11 | 1.11 | 13.4 | 0.219 | 0.0944 | 0.5 |
| 12 | 1.15 | 13.4 | 0.199 | 0.0998 | 0.4 |
| 13 | 1.19 | 13.4 | 0.165 | 0.0978 | 0.3 |
| 14 | 1.23 | 13.4 | 0.175 | 0.0985 | 0.3 |
| 15 | 1.27 | 13.4 | 0.191 | 0.0953 | 0.3 |
| 16 | 1.30 | 13.4 | 0.174 | 0.1040 | 0.3 |
| 17 | 1.34 | 13.4 | 0.182 | 0.1011 | 0.3 |
| 18 | 1.38 | 13.4 | 0.179 | 0.1049 | 0.3 |
| 19 | 1.42 | 13.4 | 0.182 | 0.1037 | 0.3 |
| 20 | 1.46 | 13.4 | 0.160 | 0.1055 | 0.2 |
| 21 | 1.49 | 13.4 | 0.164 | 0.1085 | 0.2 |
| 22 | 1.52 | 13.4 | 0.156 | 0.1127 | 0.2 |
| 23 | 1.57 | 13.4 | 0.178 | 0.1150 | 0.3 |
| 24 | 1.61 | 13.4 | 0.171 | 0.1227 | 0.2 |
| 25 | 1.64 | 13.4 | 0.174 | 0.1187 | 0.2 |
| 26 | 1.68 | 13.4 | 0.180 | 0.1245 | 0.2 |
| 27 | 1.71 | 13.4 | 0.175 | 0.1192 | 0.2 |
| 28 | 1.75 | 13.4 | 0.165 | 0.1319 | 0.2 |
| 29 | 1.78 | 13.4 | 0.145 | 0.1407 | 0.1 |
| 30 | 1.81 | 13.4 | 0.154 | 0.1339 | 0.2 |
| 31 | 1.83 | 13.4 | 0.145 | 0.1394 | 0.1 |
| 32 | 1.86 | 13.4 | 0.137 | 0.1436 | 0.1 |
| 33 | 1.90 | 13.4 | 0.141 | 0.1467 | 0.1 |
| 34 | 1.93 | 13.4 | 0.115 | 0.1435 | 0.1 |
| 35 | 1.96 | 13.4 | 0.127 | 0.1356 | 0.1 |
| 36 | 1.99 | 13.4 | 0.147 | 0.1440 | 0.1 |
| 37 | 2.02 | 13.4 | 0.156 | 0.1430 | 0.2 |
| 38 | 2.06 | 13.4 | 0.164 | 0.1403 | 0.2 |
| 39 | 2.09 | 13.3 | 0.136 | 0.1520 | 0.1 |
| 40 | 2.12 | 13.3 | 0.154 | 0.1571 | 0.1 |
| 41 | 2.16 | 13.3 | 0.159 | 0.1697 | 0.1 |
| 42 | 2.20 | 13.3 | 0.150 | 0.1703 | 0.1 |
| 43 | 2.24 | 13.3 | 0.135 | 0.1768 | 0.1 |
| 44 | 2.27 | 13.3 | 0.151 | 0.1814 | 0.1 |
| 45 | 2.30 | 13.3 | 0.154 | 0.1819 | 0.1 |
| 46 | 2.35 | 13.3 | 0.160 | 0.1856 | 0.1 |
| 47 | 2.39 | 13.3 | 0.131 | 0.1807 | 0.1 |
| 48 | 2.43 | 13.3 | 0.121 | 0.1740 | 0.1 |
| 49 | 2.47 | 13.3 | 0.137 | 0.1919 | 0.1 |
| 50 | 2.52 | 13.3 | 0.144 | 0.2053 | 0.1 |
| 51 | 2.58 | 13.3 | 0.148 | 0.2282 | 0.1 |
| 52 | 2.62 | 13.3 | 0.160 | 0.2270 | 0.1 |
| 53 | 2.66 | 13.3 | 0.210 | 0.2124 | 0.2 |
| 54 | 2.71 | 13.3 | 0.209 | 0.2145 | 0.2 |
| 55 | 2.76 | 13.3 | 0.219 | 0.2225 | 0.2 |
| 56 | 2.86 | 13.2 | 0.181 | 0.2172 | 0.1 |
| 57 | 2.92 | 13.2 | 0.149 | 0.2125 | 0.1 |
| 58 | 2.97 | 13.2 | 0.150 | 0.2274 | 0.1 |
| 59 | 3.02 | 13.2 | 0.156 | 0.2311 | 0.1 |
| 60 | 3.07 | 13.2 | 0.173 | 0.2394 | 0.1 |
| 61 | 3.14 | 13.2 | 0.193 | 0.2385 | 0.1 |
| 62 | 3.20 | 13.2 | 0.213 | 0.2228 | 0.2 |
| 63 | 3.26 | 13.2 | 0.191 | 0.2401 | 0.1 |
| 64 | 3.32 | 13.2 | 0.168 | 0.2447 | 0.1 |
| 65 | 3.38 | 13.1 | 0.162 | 0.2818 | 0.1 |
| 66 | 3.43 | 13.1 | 0.135 | 0.2870 | 0.1 |
| 67 | 3.48 | 13.1 | 0.169 | 0.2797 | 0.1 |
| 68 | 3.53 | 13.1 | 0.165 | 0.2846 | 0.1 |
| 69 | 3.58 | 13.1 | 0.142 | 0.2815 | 0.1 |
| 70 | 3.65 | 13.1 | 0.208 | 0.2972 | 0.1 |
| 71 | 3.71 | 13.1 | 0.165 | 0.2984 | 0.1 |
| 72 | 3.78 | 13.1 | 0.239 | 0.3070 | 0.2 |
| 73 | 3.85 | 13.1 | 0.191 | 0.2779 | 0.1 |
| 74 | 3.91 | 13.0 | 0.201 | 0.3046 | 0.1 |
| 75 | 3.97 | 13.0 | 0.180 | 0.3070 | 0.1 |
| 76 | 4.03 | 13.0 | 0.188 | 0.2986 | 0.1 |
| 77 | 4.09 | 13.0 | 0.192 | 0.2767 | 0.1 |
| 78 | 4.13 | 13.0 | 0.162 | 0.2838 | 0.1 |
| 79 | 4.19 | 13.0 | 0.184 | 0.2756 | 0.1 |
| 80 | 4.24 | 13.0 | 0.172 | 0.3087 | 0.1 |
| 81 | 4.29 | 13.0 | 0.165 | 0.2849 | 0.1 |
| 82 | 4.35 | 12.9 | 0.201 | 0.3286 | 0.1 |
| 83 | 4.42 | 12.9 | 0.207 | 0.2815 | 0.1 |
| 84 | 4.50 | 12.9 | 0.181 | 0.2700 | 0.1 |
| 85 | 4.57 | 12.9 | 0.219 | 0.2611 | 0.1 |
| 86 | 4.64 | 12.9 | 0.199 | 0.3003 | 0.1 |
| 87 | 4.69 | 12.9 | 0.164 | 0.3241 | 0.1 |
| 88 | 4.73 | 12.8 | 0.163 | 0.3890 | 0.1 |
| 89 | 4.78 | 12.8 | 0.175 | 0.4138 | 0.1 |
| 90 | 4.84 | 12.8 | 0.126 | 0.3090 | 0.0 |
| 91 | 4.90 | 12.8 | 0.160 | 0.2801 | 0.1 |
| 92 | 4.96 | 12.8 | 0.173 | 0.3141 | 0.1 |
| 93 | 5.09 | 12.8 | 0.172 | 0.2970 | 0.1 |
| 94 | 5.15 | 12.7 | 0.152 | 0.2830 | 0.1 |
| 95 | 5.23 | 12.7 | 0.145 | 0.3003 | 0.1 |
| 96 | 5.34 | 12.7 | 0.196 | 0.3021 | 0.1 |
| 97 | 5.42 | 12.7 | 0.106 | 0.3217 | 0.0 |
| 98 | 5.55 | 12.6 | 0.164 | 0.2990 | 0.1 |
| 99 | 5.62 | 12.6 | 0.140 | 0.3050 | 0.1 |
| 100 | 5.73 | 12.6 | 0.150 | 0.3343 | 0.1 |
| 101 | 5.77 | 12.6 | 0.138 | 0.3816 | 0.0 |
| 102 | 5.85 | 12.5 | 0.100 | 0.3623 | 0.0 |
| 103 | 5.99 | 12.5 | 0.163 | 0.3875 | 0.1 |
| 104 | 6.14 | 12.4 | 0.173 | 0.4401 | 0.1 |
| 105 | 6.21 | 12.4 | 0.199 | 0.4157 | 0.1 |
| 106 | 6.32 | 12.4 | 0.218 | 0.4429 | 0.1 |
| 107 | 6.40 | 12.4 | 0.171 | 0.4253 | 0.1 |
| 108 | 6.57 | 12.3 | 0.181 | 0.5466 | 0.0 |
| 109 | 6.63 | 12.3 | 0.200 | 0.5204 | 0.1 |
| 110 | 6.71 | 12.3 | 0.193 | 0.4121 | 0.1 |
| 111 | 6.76 | 12.2 | 0.179 | 0.4224 | 0.1 |
| 112 | 6.88 | 12.2 | 0.232 | 0.4605 | 0.1 |
| 113 | 6.97 | 12.2 | 0.241 | 0.5281 | 0.1 |
| 114 | 7.05 | 12.1 | 0.232 | 0.5262 | 0.1 |
| 115 | 7.19 | 12.1 | 0.123 | 0.4551 | 0.0 |
| 116 | 7.41 | 12.0 | 0.216 | 0.5118 | 0.1 |
| 117 | 7.53 | 12.0 | 0.142 | 0.5104 | 0.0 |
| 118 | 7.62 | 11.9 | 0.205 | 0.4880 | 0.1 |
| 119 | 7.73 | 11.9 | 0.139 | 0.4390 | 0.0 |
| 120 | 7.77 | 11.9 | 0.123 | 0.4677 | 0.0 |
| 121 | 7.92 | 11.8 | 0.120 | 0.5014 | 0.0 |
| 122 | 8.19 | 11.7 | 0.186 | 0.6418 | 0.0 |
| 123 | 8.39 | 11.6 | 0.125 | 0.6639 | 0.0 |
| 124 | 8.49 | 11.6 | 0.159 | 0.7375 | 0.0 |
| 125 | 8.61 | 11.5 | 0.274 | 0.7934 | 0.1 |
| 126 | 8.72 | 11.5 | 0.206 | 0.6134 | 0.1 |
| 127 | 8.81 | 11.4 | 0.263 | 0.7185 | 0.1 |
| 128 | 8.91 | 11.4 | 0.261 | 0.6592 | 0.1 |
| 129 | 9.01 | 11.4 | 0.186 | 0.5989 | 0.1 |
| 130 | 9.12 | 11.3 | 0.339 | 0.6463 | 0.1 |
| 131 | 9.26 | 11.3 | 0.306 | 0.7627 | 0.1 |
| 132 | 9.38 | 11.2 | 0.285 | 0.7723 | 0.1 |
| 133 | 9.47 | 11.2 | 0.261 | 0.7768 | 0.1 |
| 134 | 9.58 | 11.1 | 0.313 | 0.6637 | 0.1 |
| 135 | 9.72 | 11.1 | 0.306 | 0.8567 | 0.1 |
| 136 | 9.86 | 11.0 | 0.311 | 0.7753 | 0.1 |
| 137 | 10.06 | 10.9 | 0.218 | 0.7720 | 0.1 |
| 138 | 10.18 | 10.9 | 0.367 | 0.7652 | 0.1 |
| 139 | 10.50 | 10.7 | 0.166 | 0.4066 | 0.0 |
| 140 | 10.63 | 10.6 | 0.232 | 0.5025 | 0.1 |
| 141 | 10.76 | 10.6 | 0.267 | 0.6544 | 0.1 |
| 142 | 11.05 | 10.5 | 0.183 | 0.6325 | 0.0 |
| 143 | 11.30 | 10.3 | 0.426 | 0.7911 | 0.2 |
| 144 | 11.63 | 10.2 | 0.386 | 1.2246 | 0.1 |
| 145 | 11.91 | 10.0 | 0.394 | 0.8086 | 0.1 |
| 146 | 12.23 | 9.9 | 0.461 | 0.8140 | 0.2 |
| 147 | 12.68 | 9.7 | 0.238 | 0.5973 | 0.1 |
| 148 | 12.96 | 9.5 | 0.621 | 0.7856 | 0.3 |
| 149 | 13.25 | 9.4 | 0.334 | 0.7068 | 0.1 |
| 150 | 13.49 | 9.3 | 0.560 | 0.9570 | 0.2 |
| 151 | 13.83 | 9.1 | 0.264 | 0.8241 | 0.1 |
| 152 | 14.02 | 9.0 | 0.526 | 0.9082 | 0.2 |
| 153 | 14.34 | 8.8 | 0.243 | 0.8073 | 0.0 |
| 154 | 14.58 | 8.7 | 0.404 | 0.8368 | 0.1 |
| 155 | 14.91 | 8.6 | 0.331 | 1.0107 | 0.1 |
| 156 | 15.58 | 8.2 | 0.097 | 0.4821 | 0.0 |
| 157 | 15.73 | 8.2 | 0.220 | 0.4078 | 0.1 |
| 158 | 16.99 | 7.5 | 0.080 | 0.5177 | 0.0 |
| 159 | 17.09 | 7.5 | 0.240 | 0.4743 | 0.1 |
| 160 | 18.03 | 7.0 | 0.250 | 0.3331 | 0.1 |
| 161 | 18.29 | 6.9 | 0.104 | 0.4148 | 0.0 |
| 162 | 19.24 | 6.5 | 0.572 | 0.1422 | 1.2 |

The heat capacity comes to 1.98 MJ/(m³ K), and the last column to 0.0520 W/(m K). The mean mode moves at 0.21 km/s and has a width of 0.34 THz, against a mean spacing between branches of 19.44/162 = 0.12 THz. Weighted by the particle conductivity, the median speed is 0.69 km/s, the median lifetime 2.3 ps and the median mean free path 1.3 nm.

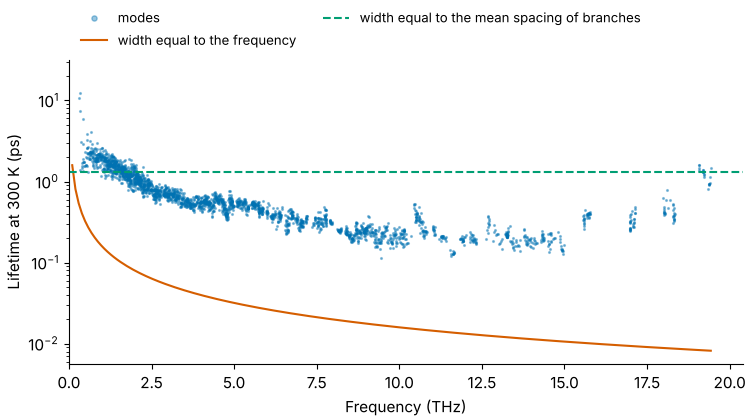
The lifetimes at 300 K of 2,500 modes of F1, picked at random from the mesh's distinct wave vectors. Modes below the dashed line overlap their neighbours, as do some above it where branches crowd. Below the solid line a mode would hardly oscillate, and none of those drawn lies there.

### The conductivity

Conductivities are in W/(m K). x, y and z are the Cartesian axes in which the conventional cell's unit vectors are a = (1.000, 0.000, 0.000), b = (0.131, 0.991, 0.000), c = (0.139, 0.311, 0.940).

| T (K) | xx | yy | zz | yz | xz | xy | Mean as particles | Mean between branches | Mean in total | Width ÷ frequency, capped at 100%, mean by heat capacity |
| --- | --- | --- | --- | --- | --- | --- | --- | --- | --- | --- |
| 50 | 0.375 | 0.391 | 0.360 | 0.030 | 0.004 | −0.018 | 0.305 | 0.070 | 0.375 | 1.2% |
| 100 | 0.298 | 0.307 | 0.286 | 0.012 | −0.004 | −0.010 | 0.147 | 0.150 | 0.297 | 2.4% |
| 150 | 0.299 | 0.309 | 0.289 | 0.007 | −0.007 | −0.009 | 0.099 | 0.200 | 0.299 | 3.7% |
| 200 | 0.308 | 0.320 | 0.299 | 0.005 | −0.008 | −0.008 | 0.076 | 0.233 | 0.309 | 4.9% |
| 300 | 0.320 | 0.339 | 0.314 | 0.002 | −0.010 | −0.007 | 0.052 | 0.272 | 0.324 | 7.3% |
| 400 | 0.327 | 0.351 | 0.323 | 0.001 | −0.011 | −0.006 | 0.040 | 0.294 | 0.333 | 9.7% |
| 500 | 0.331 | 0.359 | 0.329 | 0.000 | −0.011 | −0.006 | 0.032 | 0.307 | 0.339 | 12.1% |
| 600 | 0.333 | 0.365 | 0.333 | −0.001 | −0.011 | −0.005 | 0.027 | 0.316 | 0.343 | 14.4% |
| 750 | 0.335 | 0.370 | 0.337 | −0.002 | −0.010 | −0.004 | 0.022 | 0.325 | 0.347 | 18.0% |
| 900 | 0.335 | 0.374 | 0.339 | −0.003 | −0.010 | −0.003 | 0.018 | 0.331 | 0.349 | 21.6% |

At 300 K the principal values are 0.306, 0.324 and 0.342, and the terms between branches give 84% of the mean. From 300 to 600 K the mean goes as T to the power 0.08, where particles with a classical heat capacity would give −1. The value at 50 K hangs on few modes, and is the least sure.

With the heat capacity C, the mean conductivity gives the diffusivity κ/C, which sets how fast a change of temperature spreads, and the effusivity √(κC), which sets how much heat a surface takes up.

| T (K) | κ (W/(m K)) | C (MJ/(m³ K)) | Diffusivity (mm²/s) | Effusivity (W √s/(m² K)) |
| --- | --- | --- | --- | --- |
| 100 | 0.297 | 1.34 | 0.222 | 630 |
| 300 | 0.324 | 1.98 | 0.163 | 800 |
| 600 | 0.343 | 2.13 | 0.162 | 850 |

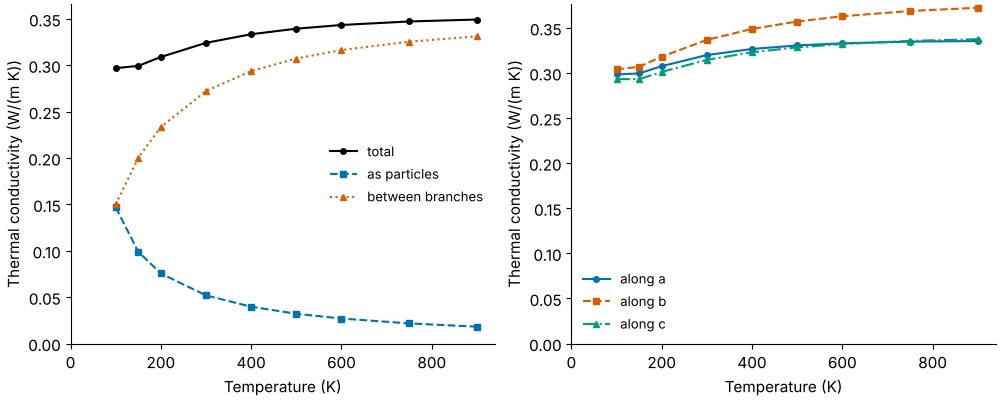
The lattice's thermal conductivity of F1, from the first run (on a mesh, with Lorentzian lines), as the mean over directions with its two parts (left), and in total along the conventional cell's axes (right).

### Which phonons carry it

| Frequency (THz) | Particle conductivity at 300 K (mW/(m K)) |
| --- | --- |
| 0.00 to 0.97 | 32.0 |
| 0.97 to 1.94 | 7.1 |
| 1.94 to 2.91 | 2.8 |
| 2.91 to 3.89 | 1.8 |
| 3.89 to 4.86 | 1.6 |
| 4.86 to 5.83 | 0.8 |
| 5.83 to 6.80 | 0.6 |
| 6.80 to 7.77 | 0.5 |
| 7.77 to 8.74 | 0.2 |
| 8.74 to 9.71 | 0.8 |
| 9.71 to 10.69 | 0.5 |
| 10.69 to 11.66 | 0.4 |
| 11.66 to 12.63 | 0.3 |
| 12.63 to 13.60 | 0.7 |
| 13.60 to 14.57 | 0.4 |
| 14.57 to 15.54 | 0.2 |
| 15.54 to 16.52 | 0.1 |
| 16.52 to 17.49 | 0.1 |
| 17.49 to 18.46 | 0.1 |
| 18.46 to 19.43 | 1.2 |

| Mean free path up to (nm) | Share of the particle conductivity |
| --- | --- |
| 0.060 | 1.6% |
| 0.12 | 9.4% |
| 0.24 | 21.6% |
| 0.48 | 32.3% |
| 0.96 | 43.8% |
| 1.9 | 54.6% |
| 3.9 | 59.4% |
| 7.7 | 73.3% |
| 15 | 84.1% |

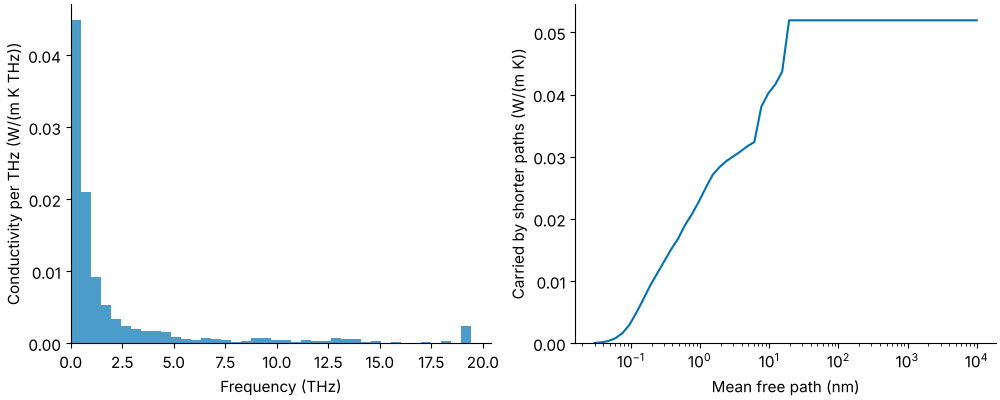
Which phonons of F1 carry the particle part of the conductivity at 300 K, by frequency (left) and accumulated over mean free path (right). Half of it comes from under 0.6 THz, and half from paths shorter than 1.3 nm.

Walls a distance L apart add a rate of about v/L to each mode. This is the mean conductivity with them, taking the terms between branches as unchanged, beside that of an isotopically pure crystal.

| T (K) | Large crystal | L = 10 nm | L = 30 nm | L = 100 nm | L = 1,000 nm | No isotopes |
| --- | --- | --- | --- | --- | --- | --- |
| 100 | 0.297 | 0.230 | 0.254 | 0.277 | 0.294 | 0.297 |
| 300 | 0.324 | 0.311 | 0.318 | 0.322 | 0.324 | 0.325 |
| 600 | 0.343 | 0.339 | 0.342 | 0.343 | 0.343 | 0.344 |

### Convergence

At 300 K, as means over directions in W/(m K):

| Run | Wave vectors | Range of the constants (Å) | As particles | Between branches | Total |
| --- | --- | --- | --- | --- | --- |
| Main | 80 | 5.73 | 0.052 | 0.272 | 0.324 |
| Coarser mesh | 27 | 5.73 | 0.041 | 0.270 | 0.311 |
| Coarser mesh and shorter range | 27 | 4.70 | 0.038 | 0.271 | 0.309 |

The bar below also uses the test against r²SCAN+rVV10 that was made for the thermal expansion, in which the potential's harmonic forces were 0.98 times DFT's, and its anharmonic ones 0.99 times.

The runs' differences give an error bar on the mean at 300 K. Where the finer mesh gives more, what a mesh misses is taken to go as its spacing. The particle part goes as the harmonic constants to the power 3.5, over the square of the cubic ones, and the coherence roughly as the root of the harmonic ones. Scaling each set to match DFT's forces gives the last two rows.

| Source | Arithmetic | Change (W/(m K)) |
| --- | --- | --- |
| Mesh, carried on to an endless one | (0.324 − 0.311)/(∛(80/27) − 1) | 0.030 |
| Range of the constants | 0.309 − 0.311 | −0.002 |
| The potential against DFT, in the particle part | 0.052 × (0.99²/0.98^3.5 − 1) | 0.003 |
| The potential against DFT, in the coherence | 0.272 × (1/√0.98 − 1) | 0.003 |

The root of the sum of their squares is 0.030 W/(m K).

A finite mesh misses the longest sound waves, and relaxation times treat collisions that keep the crystal momentum as if they resisted the flow. Both tend to make the value too low, and leaving out four-phonon scattering and defects makes it too high.

## The polymorph's values

At 300 K the mean is 0.32 ± 0.03 W/(m K). That bar is the mean's alone, and covers the mesh and the range of the third-order constants, and the potential's difference from DFT. It doesn't cover the harmonic supercell's size, four-phonon scattering, the shift of frequencies with temperature or defects, which may matter more.

At 300 K F1 conducts 0.320, 0.337 and 0.315 W/(m K) along its conventional axes a, b and c. Half of its particle part comes from mean free paths under 1.3 nm, and grains of 30 nm would bring the mean down to 0.318 W/(m K).

In F1 51% of the rms force at 600 K isn't harmonic, so its values at that temperature and above are rough. For Ag in F1 46% of the rms force isn't harmonic at 300 K, so that element's motion is rough from there. No separate long-range electric term is added to the phonons, so the splitting of longitudinal from transverse optical modes is missing at Γ and rough near it. The values are for a perfect crystal, and assume that the phase survives at each temperature.




Further known sources of error: the mesh of k-points or wave vectors.